# Bound pairs of defects: Zn5SbSe4SCl3, polymorph F3

The nominal charges in Zn5SbSe4SCl3 are Zn +2, Sb +3, Se -2, S -2 and Cl -1.

Defects of opposite charge attract, and two antisites that undo each other can sit side by side. So the cheapest neutral exchanges or pairs of vacancies were put in one cell and relaxed, the first on its chosen site and the second on the nearest site of its kind. A vacancy near its own interstitial wasn't tried. Such a pair may heal, but where it doesn't it can be much cheaper than the two apart. Such a cell is neutral, but its dipole still meets its images. That is taken away as for two point charges, of the size that the two have when apart, in the static permittivity, and half of it joins the error bar, taken at their nominal charges if those are larger.

The supercell of 56 atoms, the settings of VASP's r²SCAN+rVV10, the formation energy and the crystal's chemical potentials are those of the native point defects. There the perfect cell's energy was −650.7006 eV, and HSE06's band edges gave E_v = 1.203 eV and a gap of 2.38 eV.

## The S-on-Se antisite with the Se-on-S antisite

The two sites are 3.91 Å apart in the perfect crystal. VASP printed this energy after each step of the relaxation, in eV, and then these last iterations.

```
   1 F= -.65035987E+03 E0= -.65035987E+03  d E =-.143761E-17
   1 F= -.65061067E+03 E0= -.65061067E+03  d E =-.650611E+03
   2 F= -.65064242E+03 E0= -.65064242E+03  d E =-.650642E+03
   3 F= -.65065133E+03 E0= -.65065133E+03  d E =-.650651E+03
   4 F= -.65065481E+03 E0= -.65065481E+03  d E =-.650655E+03
   5 F= -.65065614E+03 E0= -.65065614E+03  d E =-.650656E+03
   6 F= -.65065705E+03 E0= -.65065705E+03  d E =-.650657E+03
   1 F= -.65065730E+03 E0= -.65065730E+03  d E =-.934806E-18

       N       E                     dE             d eps       ncg     rms          rms(c)
DAV:   1    -0.650685359217E+03   -0.65069E+03   -0.11875E+00   504   0.280E+00    0.226E+00
DAV:   2    -0.650665037301E+03    0.20322E-01   -0.10293E-01   508   0.151E+00    0.645E-01
DAV:   3    -0.650656896249E+03    0.81411E-02   -0.36523E-02   552   0.443E-01    0.229E-01
DAV:   4    -0.650657223869E+03   -0.32762E-03   -0.13071E-02   712   0.412E-01    0.208E-01
DAV:   5    -0.650657361739E+03   -0.13787E-03   -0.19394E-03   520   0.158E-01    0.166E-01
DAV:   6    -0.650657302744E+03    0.58995E-04   -0.85864E-05   264   0.116E-01
   1 F= -.65065730E+03 E0= -.65065730E+03  d E =-.934806E-18

  free  energy   TOTEN  =      -650.65730274 eV
  energy  without entropy=     -650.65730274  energy(sigma->0) =     -650.65730274
```

With the other k-point the same atoms gave this.

```
   1 F= -.65037649E+03 E0= -.65037649E+03  d E =-.603356E-15
```

Among the native defects, the two relaxed states gave these values.

| State | E_defect − E_perfect (eV) | Far atoms' constant (V) | E_corr (eV) | E_f against the pure elements, at E_F = 0 (eV) |
|---|---|---|---|---|
| S-on-Se antisite at 0 | 6.057 | 0.000 | 0.000 | −0.22 |
| Se-on-S antisite at 0 | −6.001 | 0.000 | 0.000 | 0.28 |

The pair's cell lies −650.6573 − (−650.7006) = 0.043 eV from the perfect one, and its largest force ended at 0.014 eV/Å. The relaxation and the second sampling of k took 8 min of wall time on 16 CPU cores. Far apart the two are cheapest at charges 0 and 0, where they cost (6.057) + (0.000) + (−6.001) + (0.000) = 0.056 eV, counting each one's difference and its correction. Their binding energy is 0.056 − (0.043) = 0.01 ± 0.01 eV, where a positive value means that they attract. The error bar covers the k-points, the corrections and the three relaxations, and leaves out strain between images and the functional. An exchange adds and removes nothing, so the pair costs 0.04 eV under any conditions.

## The Cl-on-Se antisite with the Se-on-Cl antisite

The two sites are 3.88 Å apart in the perfect crystal. VASP printed this energy after each step of the relaxation, in eV, and then these last iterations.

```
   1 F= -.64903440E+03 E0= -.64903440E+03  d E =-.201704E-18
   1 F= -.64954976E+03 E0= -.64954976E+03  d E =-.649550E+03
   2 F= -.64962811E+03 E0= -.64962811E+03  d E =-.649628E+03
   3 F= -.64966741E+03 E0= -.64966741E+03  d E =-.649667E+03
   4 F= -.64967861E+03 E0= -.64967861E+03  d E =-.649679E+03
   5 F= -.64968969E+03 E0= -.64968969E+03  d E =-.649690E+03
   6 F= -.64969309E+03 E0= -.64969309E+03  d E =-.649693E+03
   7 F= -.64969630E+03 E0= -.64969630E+03  d E =-.649696E+03
   8 F= -.64969881E+03 E0= -.64969881E+03  d E =-.649699E+03
   9 F= -.64970148E+03 E0= -.64970148E+03  d E =-.649701E+03
  10 F= -.64970381E+03 E0= -.64970381E+03  d E =-.649704E+03
  11 F= -.64970543E+03 E0= -.64970543E+03  d E =-.649705E+03
  12 F= -.64970620E+03 E0= -.64970620E+03  d E =-.649706E+03
   1 F= -.64970662E+03 E0= -.64970662E+03  d E =-.541004E-17

       N       E                     dE             d eps       ncg     rms          rms(c)
DAV:   1    -0.649760073258E+03   -0.64976E+03   -0.18604E+00   528   0.315E+00    0.276E+00
DAV:   2    -0.649721905062E+03    0.38168E-01   -0.17055E-01   516   0.187E+00    0.871E-01
DAV:   3    -0.649705530081E+03    0.16375E-01   -0.66206E-02   512   0.551E-01    0.263E-01
DAV:   4    -0.649706555731E+03   -0.10257E-02   -0.24147E-02   624   0.405E-01    0.281E-01
DAV:   5    -0.649706695164E+03   -0.13943E-03   -0.17883E-03   528   0.153E-01    0.215E-01
DAV:   6    -0.649706622499E+03    0.72664E-04   -0.12894E-04   264   0.117E-01
   1 F= -.64970662E+03 E0= -.64970662E+03  d E =-.541004E-17

  free  energy   TOTEN  =      -649.70662250 eV
  energy  without entropy=     -649.70662250  energy(sigma->0) =     -649.70662250
```

With the other k-point the same atoms gave this.

```
   1 F= -.64945873E+03 E0= -.64945873E+03  d E =-.104939E-25
```

Among the native defects, the two relaxed states gave these values.

| State | E_defect − E_perfect (eV) | Far atoms' constant (V) | E_corr (eV) | E_f against the pure elements, at E_F = 0 (eV) |
|---|---|---|---|---|
| Cl-on-Se antisite at +1 | 5.344 | 0.026 | 0.152 | −1.51 |
| Se-on-Cl antisite at −1 | −4.378 | −0.046 | 0.131 | 2.76 |

The pair's cell lies −649.7066 − (−650.7006) = 0.994 eV from the perfect one, and its largest force ended at 0.026 eV/Å. The relaxation and the second sampling of k took 14 min of wall time on 16 CPU cores. Far apart the two are cheapest at charges +1 and −1, where they cost (5.344) + (0.152) + (−4.378) + (0.131) = 1.249 eV, counting each one's difference and its correction. Two such point charges attract by 0.472 eV among their images and by 0.427 eV alone, so +0.044 eV is added to the pair's cell. Their binding energy is 1.249 − (1.038) = 0.21 ± 0.10 eV, where a positive value means that they attract. The error bar covers the k-points, the corrections and the three relaxations, and leaves out strain between images and the functional. An exchange adds and removes nothing, so the pair costs 1.04 eV under any conditions.

## The Sb-on-Zn antisite with the Zn-on-Sb antisite

The two sites are 3.57 Å apart in the perfect crystal. VASP printed this energy after each step of the relaxation, in eV, and then these last iterations.

```
   1 F= -.64580465E+03 E0= -.64580464E+03  d E =-.187581E-05
   1 F= -.64824285E+03 E0= -.64824285E+03  d E =-.648243E+03
   2 F= -.64911606E+03 E0= -.64911606E+03  d E =-.649116E+03
   3 F= -.64945015E+03 E0= -.64945015E+03  d E =-.649450E+03
   4 F= -.64953901E+03 E0= -.64953901E+03  d E =-.649539E+03
   5 F= -.64964840E+03 E0= -.64964840E+03  d E =-.649648E+03
   6 F= -.64971433E+03 E0= -.64971433E+03  d E =-.649714E+03
   7 F= -.64975586E+03 E0= -.64975586E+03  d E =-.649756E+03
   8 F= -.64977782E+03 E0= -.64977782E+03  d E =-.649778E+03
   9 F= -.64978710E+03 E0= -.64978710E+03  d E =-.649787E+03
  10 F= -.64979191E+03 E0= -.64979191E+03  d E =-.649792E+03
  11 F= -.64979371E+03 E0= -.64979371E+03  d E =-.649794E+03
  12 F= -.64979471E+03 E0= -.64979471E+03  d E =-.649795E+03
  13 F= -.64979511E+03 E0= -.64979511E+03  d E =-.649795E+03
   1 F= -.64979548E+03 E0= -.64979548E+03  d E =-.128929E-11

       N       E                     dE             d eps       ncg     rms          rms(c)
DAV:   1    -0.649820078802E+03   -0.64982E+03   -0.10728E+00   520   0.248E+00    0.195E+00
DAV:   2    -0.649802438015E+03    0.17641E-01   -0.83015E-02   508   0.136E+00    0.590E-01
DAV:   3    -0.649795036518E+03    0.74015E-02   -0.30235E-02   552   0.423E-01    0.186E-01
DAV:   4    -0.649795382479E+03   -0.34596E-03   -0.10496E-02   592   0.340E-01    0.184E-01
DAV:   5    -0.649795475311E+03   -0.92832E-04   -0.10946E-03   512   0.132E-01
   1 F= -.64979548E+03 E0= -.64979548E+03  d E =-.128929E-11

  free  energy   TOTEN  =      -649.79547531 eV
  energy  without entropy=     -649.79547531  energy(sigma->0) =     -649.79547531
```

With the other k-point the same atoms gave this.

```
   1 F= -.64942626E+03 E0= -.64942626E+03  d E =-.496854E-18
```

Among the native defects, the two relaxed states gave these values.

| State | E_defect − E_perfect (eV) | Far atoms' constant (V) | E_corr (eV) | E_f against the pure elements, at E_F = 0 (eV) |
|---|---|---|---|---|
| Sb-on-Zn antisite at +1 | −17.898 | −0.183 | 0.361 | 0.65 |
| Zn-on-Sb antisite at −1 | 18.729 | 0.151 | 0.329 | 0.87 |

The pair's cell lies −649.7955 − (−650.7006) = 0.905 eV from the perfect one, and its largest force ended at 0.019 eV/Å. The relaxation and the second sampling of k took 11 min of wall time on 16 CPU cores. Far apart the two are cheapest at charges +1 and −1, where they cost (−17.898) + (0.361) + (18.729) + (0.329) = 1.520 eV, counting each one's difference and its correction. Two such point charges attract by 0.511 eV among their images and by 0.451 eV alone, so +0.061 eV is added to the pair's cell. Their binding energy is 1.520 − (0.966) = 0.55 ± 0.10 eV, where a positive value means that they attract. The error bar covers the k-points, the corrections and the three relaxations, and leaves out strain between images and the functional. An exchange adds and removes nothing, so the pair costs 0.97 eV under any conditions.

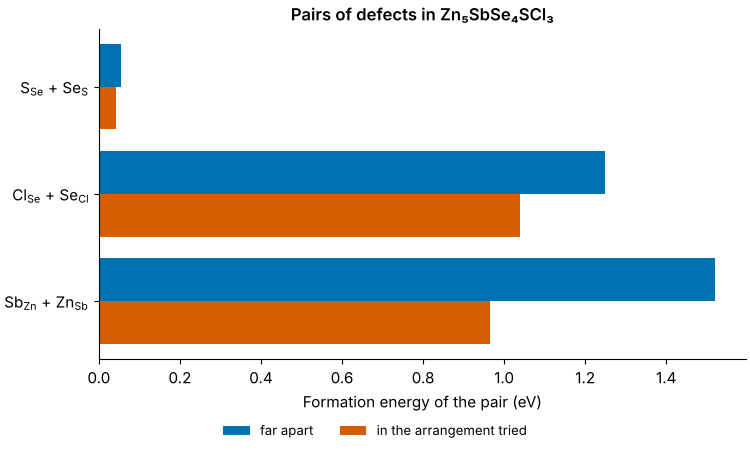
Each neutral pair's formation energy with its two defects far apart, and with the second on the nearest site of its kind to the first one's chosen site, which needn't be the closest pair in the crystal. The difference is their binding energy. A subscript is the site.

One arrangement of each pair was tried: the first defect on its chosen site, and the second on the nearest to that, which needn't be its own best. Another may bind more strongly.
